# The search for the structures of BeCr2Pt2F12

The nominal charges in BeCr2Pt2F12 are Be +2, Cr +3, Pt +2 and F -1. A search relaxed 35812 starts, in cells of up to 51 atoms, and found 4005 distinct states, numbered from the lowest. These energies come from a learned interatomic potential, not from DFT, and are for static structures at zero pressure. They are in meV per atom above the lowest state. A structure is given by its space group, its conventional cell in Å and degrees, and one atom of each site, with its Wyckoff position and fractional coordinates. Wave vectors and meshes refer to the primitive cell that was calculated, which isn't always the one printed. An atom's neighbours are those within 1.2 times the distance of its nearest, with each distance scaled by the two atoms' covalent radii, and any within the sum of those radii.

## The course of the search

Of the states, 30 lie within 5 meV/atom of the lowest, 73 within 10, 292 within 25, 1228 within 50 and 2702 within 100. After the first search, 3 more lineages each began from starts of their own, and then all were merged. Before the merger the first search ended at +2.4 meV/atom, and the others at +0.9, +10.1 and +3.9. No start reached the lowest state directly: it came from changing or reordering another, so a lower state may well exist. Within 50 meV/atom of it, starts reached 1220 states, 800 of them only once and 114 twice. By the Chao1 estimate about 2779 more in that range were missed.

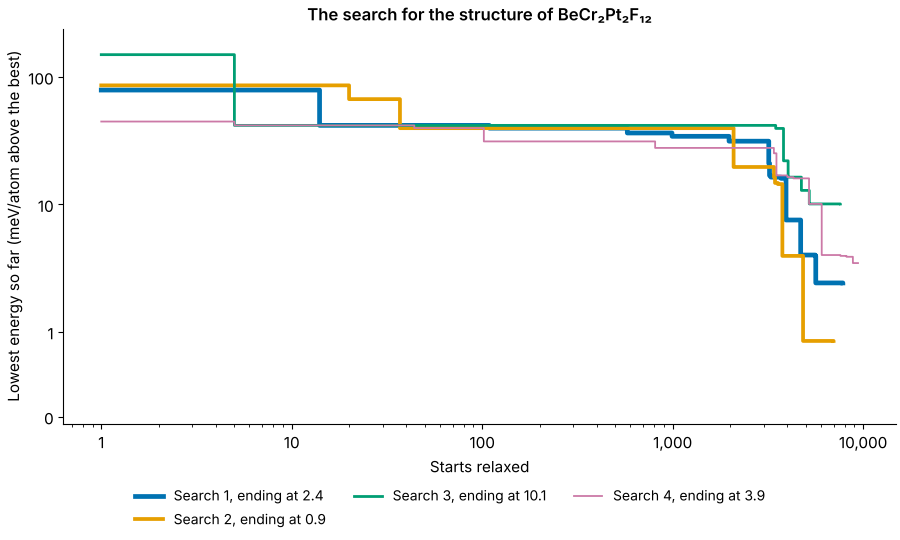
The lowest energy against the number of starts in 4 independent searches, which ended at 2.4, 0.9, 10.1 and 3.9 meV/atom above the lowest state. The curves use each state's final energy, so a curve can fall below the end that its search recorded. They were then merged, and 3,960 more starts, not shown, lowered it by 0.9 meV/atom. The energy axis is linear up to 1 meV/atom and logarithmic above.

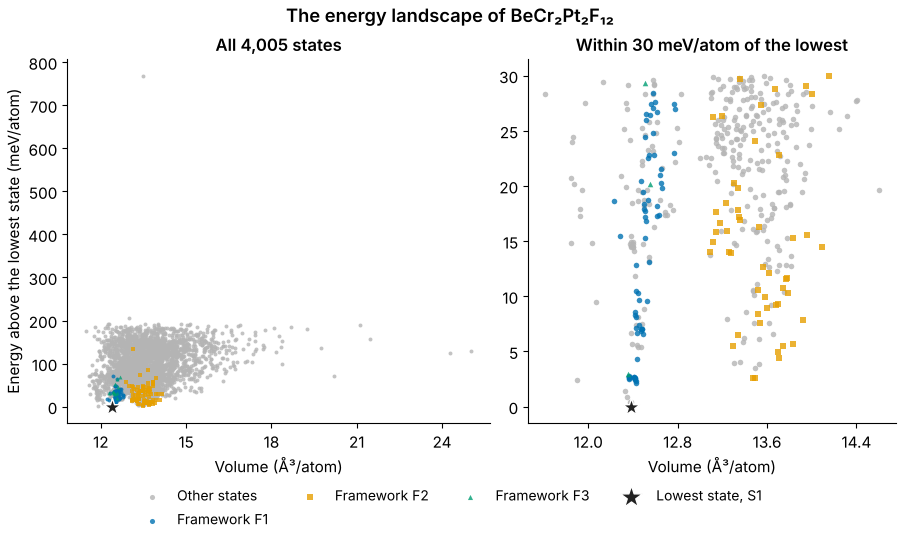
The energy and volume of the 4,005 states that the search relaxed fully, of which 419 lie within 30 meV/atom of the lowest. The lowest, S1, has space group C2 and 12.39 Å³/atom. Only the lower starts were followed to the end, so high states are under-counted. A framework's colour marks any state that loosely matches its geometry, in a cell of any size.

## The low-lying structures

S1, with 34 atoms in the cell that was calculated:
C2; a 24.838, b 3.816, c 8.906, α 90.0, β 93.8, γ 90.0
Be 2b 0.000 0.410 0.500
Be 2a 0.000 0.413 0.000
Cr 4c 0.413 0.144 0.733
Cr 4c 0.413 0.677 0.233
Pt 4c 0.195 0.922 0.031
Pt 4c 0.195 0.427 0.531
F 4c 0.347 0.142 0.829
F 4c 0.262 0.688 0.110
F 4c 0.372 0.161 0.544
F 4c 0.412 0.645 0.733
F 4c 0.128 0.169 0.956
F 4c 0.454 0.688 0.421
F 4c 0.476 0.135 0.625
F 4c 0.347 0.652 0.328
F 4c 0.263 0.196 0.610
F 4c 0.412 0.176 0.232
F 4c 0.454 0.137 0.921
F 4c 0.476 0.688 0.125
Be has 4 F at 1.55 Å; Cr has 6 F at 1.90–1.91 Å; Pt has 4 F at 1.98 Å.
Volume 12.39 Å³/atom. Energy 0.0 meV/atom.
By those neighbours, no two Be share an anion; the Cr polyhedra share corners with one another and form chains; the Pt polyhedra share corners with one another and form chains. All the bonds between cations and anions together form a three-dimensional network.

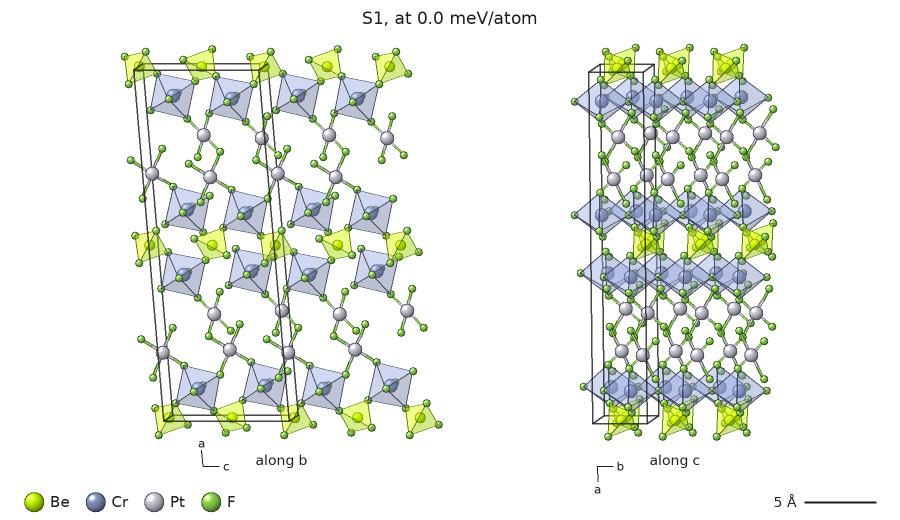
S1, at 0.0 meV/atom, seen along b (left) and along c (right), with its conventional cell outlined. Polyhedra are drawn round Be and Cr.

S2, with 51 atoms in the cell that was calculated:
C2; a 26.695, b 3.816, c 12.908, α 90.0, β 106.3, γ 90.0
Be 2b 0.000 0.957 0.500
Be 4c 0.167 0.955 0.500
Cr 4c 0.227 0.705 0.326
Cr 4c 0.107 0.723 0.675
Cr 4c 0.060 0.186 0.325
Pt 4c 0.221 0.981 0.890
Pt 4c 0.112 0.965 0.110
Pt 4c 0.055 0.467 0.889
F 4c 0.173 0.691 0.194
F 4c 0.161 0.702 0.807
F 4c 0.218 0.753 0.026
F 4c 0.116 0.734 0.975
F 4c 0.276 0.713 0.246
F 4c 0.226 0.205 0.324
F 4c 0.057 0.714 0.756
F 4c 0.107 0.222 0.677
F 4c 0.178 0.726 0.409
F 4c 0.284 0.685 0.453
F 4c 0.156 0.734 0.593
F 4c 0.011 0.180 0.408
F 4c 0.006 0.185 0.193
F 4c 0.051 0.231 0.024
F 4c 0.109 0.200 0.244
F 4c 0.060 0.686 0.323
F 4c 0.450 0.233 0.452
F 4c 0.117 0.177 0.452
Be has 4 F at 1.55–1.56 Å; Cr has 6 F at 1.90–1.91 Å; Pt has 4 F at 1.98 Å.
Volume 12.37 Å³/atom. Energy +0.2 meV/atom.
By those neighbours, no two Be share an anion; the Cr polyhedra share corners with one another and form chains; the Pt polyhedra share corners with one another and form chains. All the bonds between cations and anions together form a three-dimensional network.

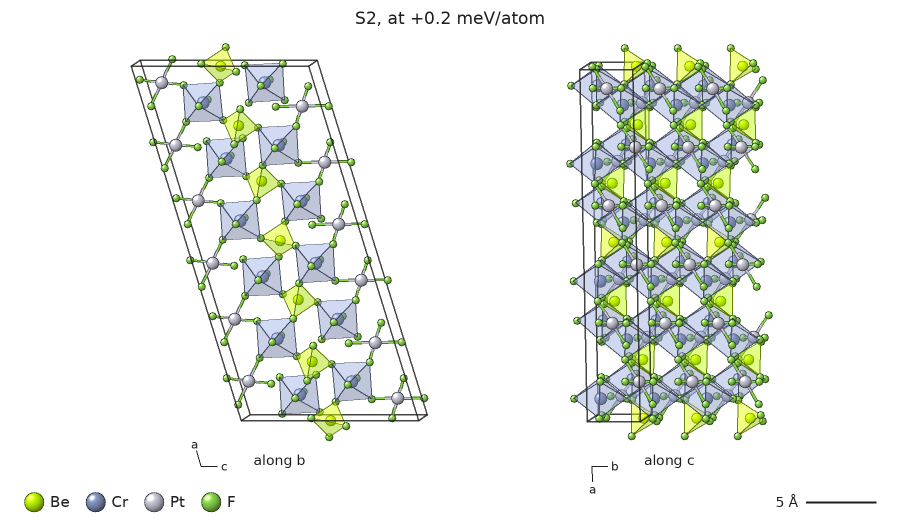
S2, at +0.2 meV/atom, seen along b (left) and along c (right), with its conventional cell outlined. Polyhedra are drawn round Be and Cr.

S3, with 51 atoms in the cell that was calculated:
P1; a 3.815, b 12.917, c 13.489, α 106.1, β 98.1, γ 90.0
Be 0.949 0.500 0.003
Be 0.114 0.500 0.337
Be 0.780 0.500 0.669
Cr 0.920 0.326 0.456
Cr 0.828 0.675 0.217
Cr 0.610 0.325 0.789
Cr 0.472 0.674 0.549
Cr 0.243 0.325 0.122
Cr 0.114 0.675 0.883
Pt 0.197 0.890 0.446
Pt 0.538 0.111 0.227
Pt 0.844 0.890 0.778
Pt 0.752 0.110 0.560
Pt 0.982 0.891 0.113
Pt 0.406 0.111 0.893
F 0.876 0.194 0.348
F 0.862 0.807 0.324
F 0.964 0.025 0.438
F 0.776 0.976 0.235
F 0.980 0.246 0.555
F 0.421 0.324 0.455
F 0.755 0.755 0.117
F 0.326 0.676 0.217
F 0.894 0.410 0.358
F 0.960 0.453 0.570
F 0.884 0.593 0.315
F 0.186 0.408 0.025
F 0.534 0.193 0.681
F 0.510 0.806 0.657
F 0.610 0.025 0.770
F 0.529 0.974 0.568
F 0.652 0.244 0.888
F 0.109 0.323 0.789
F 0.432 0.754 0.450
F 0.972 0.676 0.550
F 0.571 0.407 0.691
F 0.159 0.592 0.981
F 0.540 0.591 0.647
F 0.393 0.547 0.435
F 0.190 0.193 0.015
F 0.192 0.807 0.990
F 0.207 0.026 0.105
F 0.171 0.977 0.901
F 0.293 0.245 0.222
F 0.742 0.324 0.122
F 0.081 0.755 0.784
F 0.616 0.676 0.883
F 0.676 0.452 0.904
F 0.287 0.452 0.237
F 0.776 0.548 0.102
F 0.051 0.548 0.769
Be has 4 F at 1.55 Å; Cr has 6 F at 1.90–1.92 Å; Pt has 4 F at 1.98 Å.
Volume 12.39 Å³/atom. Energy +0.4 meV/atom.
By those neighbours, no two Be share an anion; the Cr polyhedra share corners with one another and form chains; the Pt polyhedra share corners with one another and form chains. All the bonds between cations and anions together form a three-dimensional network.

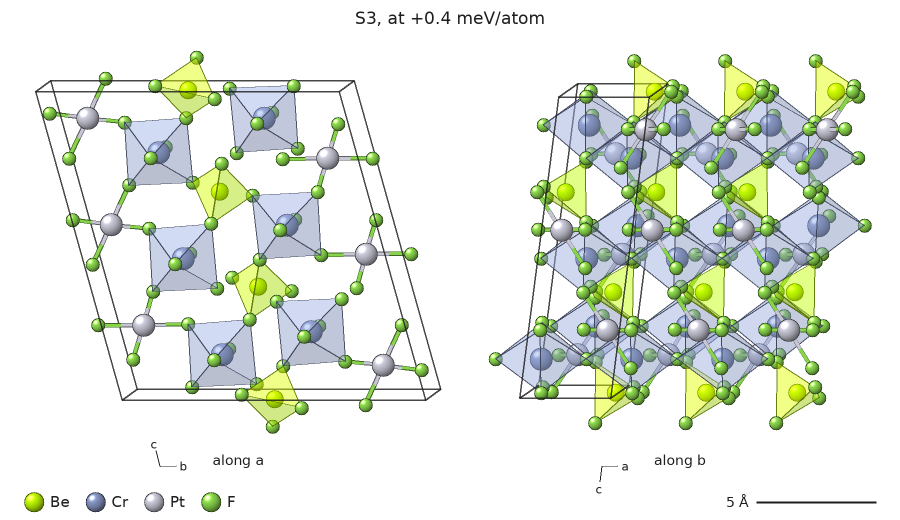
S3, at +0.4 meV/atom, seen along a (left) and along b (right), with its conventional cell outlined. Polyhedra are drawn round Be and Cr.

S4, with 51 atoms in the cell that was calculated:
C2; a 26.698, b 3.816, c 12.907, α 90.0, β 106.3, γ 90.0
Be 4c 0.167 0.810 0.000
Be 2a 0.000 0.807 0.000
Cr 4c 0.393 0.539 0.825
Cr 4c 0.273 0.557 0.174
Cr 4c 0.060 0.576 0.825
Pt 4c 0.388 0.825 0.389
Pt 4c 0.279 0.816 0.610
Pt 4c 0.055 0.823 0.391
F 4c 0.339 0.534 0.693
F 4c 0.327 0.545 0.306
F 4c 0.384 0.590 0.524
F 4c 0.282 0.585 0.475
F 4c 0.443 0.556 0.745
F 4c 0.393 0.039 0.824
F 4c 0.224 0.558 0.255
F 4c 0.274 0.057 0.176
F 4c 0.344 0.531 0.908
F 4c 0.450 0.531 0.952
F 4c 0.284 0.079 0.953
F 4c 0.178 0.039 0.909
F 4c 0.006 0.550 0.693
F 4c 0.051 0.594 0.526
F 4c 0.110 0.571 0.745
F 4c 0.060 0.075 0.824
F 4c 0.011 0.585 0.908
F 4c 0.383 0.087 0.048
Be has 4 F at 1.55 Å; Cr has 6 F at 1.90–1.91 Å; Pt has 4 F at 1.98 Å.
Volume 12.37 Å³/atom. Energy +0.4 meV/atom.
By those neighbours, no two Be share an anion; the Cr polyhedra share corners with one another and form chains; the Pt polyhedra share corners with one another and form chains. All the bonds between cations and anions together form a three-dimensional network.

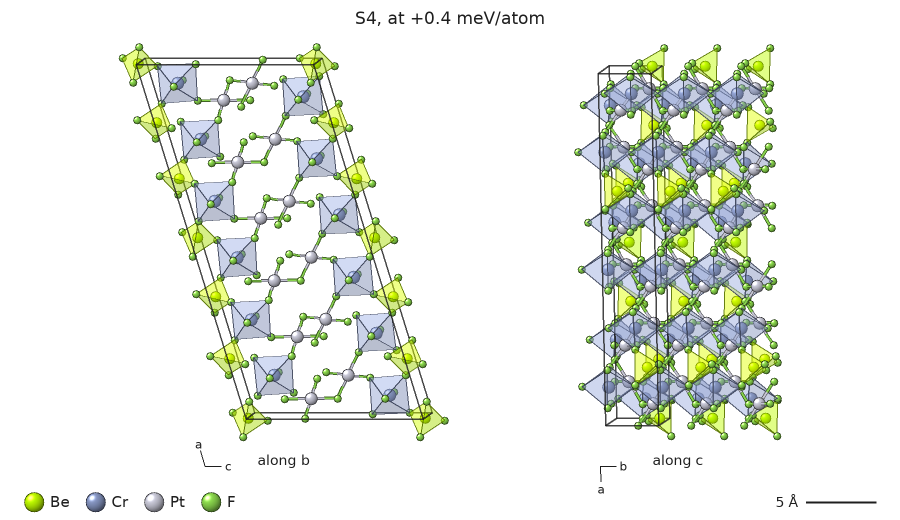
S4, at +0.4 meV/atom, seen along b (left) and along c (right), with its conventional cell outlined. Polyhedra are drawn round Be and Cr.

S5, with 17 atoms in the cell that was calculated:
C2; a 8.885, b 3.815, c 12.895, α 90.0, β 106.3, γ 90.0
Be 2a 0.000 0.486 0.000
Cr 4c 0.820 0.236 0.174
Pt 4c 0.836 0.502 0.610
F 4c 0.981 0.224 0.307
F 4c 0.847 0.271 0.475
F 4c 0.671 0.239 0.255
F 4c 0.820 0.735 0.176
F 4c 0.968 0.259 0.092
F 4c 0.649 0.214 0.047
Be has 4 F at 1.55–1.56 Å; Cr has 6 F at 1.90–1.91 Å; Pt has 4 F at 1.98 Å.
Volume 12.34 Å³/atom. Energy +0.9 meV/atom.
By those neighbours, no two Be share an anion; the Cr polyhedra share corners with one another and form chains; the Pt polyhedra share corners with one another and form chains. All the bonds between cations and anions together form a three-dimensional network.

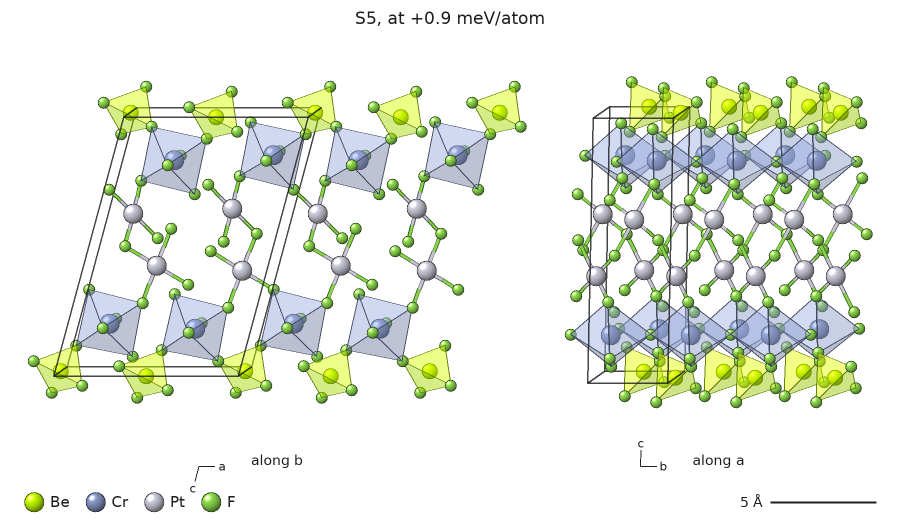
S5, at +0.9 meV/atom, seen along b (left) and along a (right), with its conventional cell outlined. Polyhedra are drawn round Be and Cr.

S6, with 17 atoms in the cell that was calculated:
C2; a 8.881, b 3.815, c 12.891, α 90.0, β 106.3, γ 90.0
Be 2a 0.000 0.007 0.000
Cr 4c 0.820 0.254 0.174
Pt 4c 0.836 0.519 0.610
F 4c 0.982 0.239 0.307
F 4c 0.847 0.288 0.475
F 4c 0.671 0.259 0.255
F 4c 0.821 0.754 0.176
F 4c 0.967 0.234 0.091
F 4c 0.649 0.279 0.047
Be has 4 F at 1.55–1.56 Å; Cr has 6 F at 1.90–1.91 Å; Pt has 4 F at 1.98 Å.
Volume 12.33 Å³/atom. Energy +1.5 meV/atom.
By those neighbours, no two Be share an anion; the Cr polyhedra share corners with one another and form chains; the Pt polyhedra share corners with one another and form chains. All the bonds between cations and anions together form a three-dimensional network.

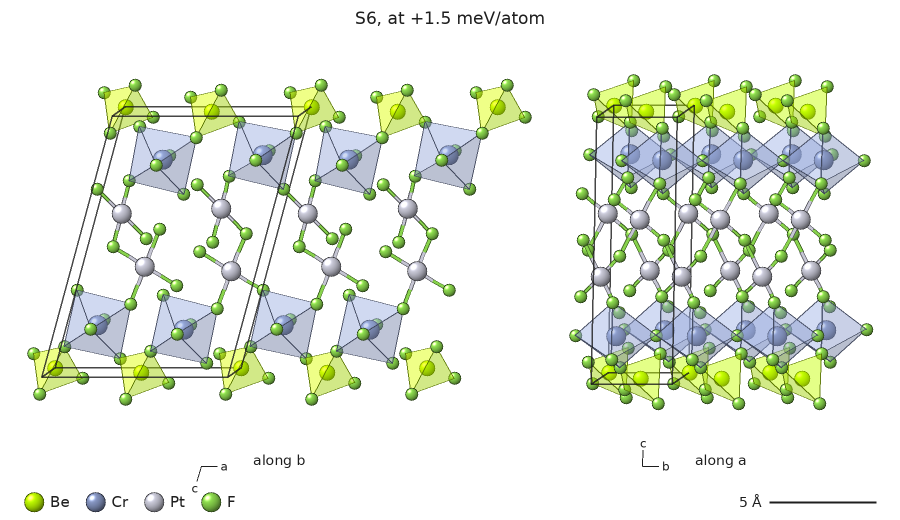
S6, at +1.5 meV/atom, seen along b (left) and along a (right), with its conventional cell outlined. Polyhedra are drawn round Be and Cr.

S7, with 51 atoms in the cell that was calculated:
P1; a 3.815, b 4.862, c 37.118, α 93.0, β 90.9, γ 112.7
Be 0.612 0.245 0.184
Be 0.032 0.093 0.135
Be 0.989 0.033 0.018
Cr 0.632 0.769 0.241
Cr 0.512 0.565 0.076
Cr 0.814 0.138 0.600
Cr 0.636 0.848 0.385
Cr 0.970 0.505 0.960
Cr 0.802 0.209 0.743
Pt 0.649 0.393 0.456
Pt 0.259 0.594 0.529
Pt 0.633 0.309 0.313
Pt 0.815 0.753 0.814
Pt 0.422 0.954 0.888
Pt 0.807 0.673 0.672
F 0.537 0.521 0.198
F 0.682 0.823 0.119
F 0.898 0.327 0.153
F 0.242 0.008 0.165
F 0.765 0.115 0.214
F 0.132 0.769 0.242
F 0.314 0.229 0.105
F 0.012 0.565 0.076
F 0.459 0.418 0.268
F 0.763 0.003 0.286
F 0.699 0.904 0.048
F 0.348 0.295 0.034
F 0.702 0.906 0.556
F 0.772 0.080 0.429
F 0.828 0.285 0.501
F 0.532 0.704 0.484
F 0.982 0.492 0.575
F 0.315 0.139 0.600
F 0.462 0.494 0.410
F 0.136 0.848 0.385
F 0.637 0.784 0.626
F 0.945 0.368 0.645
F 0.808 0.201 0.359
F 0.503 0.618 0.340
F 0.858 0.265 0.915
F 0.936 0.440 0.788
F 0.995 0.643 0.860
F 0.702 0.064 0.843
F 0.134 0.851 0.933
F 0.470 0.505 0.959
F 0.627 0.855 0.769
F 0.301 0.208 0.743
F 0.823 0.162 0.987
F 0.085 0.770 0.002
F 0.975 0.563 0.718
F 0.669 0.979 0.698
Be has 4 F at 1.55–1.56 Å; Cr has 6 F at 1.90–1.91 Å; Pt has 4 F at 1.98–1.99 Å.
Volume 12.43 Å³/atom. Energy +2.1 meV/atom.
By those neighbours, the Be polyhedra share corners with one another and form isolated groups and chains; the Cr polyhedra share corners with one another and form chains; the Pt polyhedra share corners with one another and form isolated groups and chains. All the bonds between cations and anions together form a three-dimensional network.

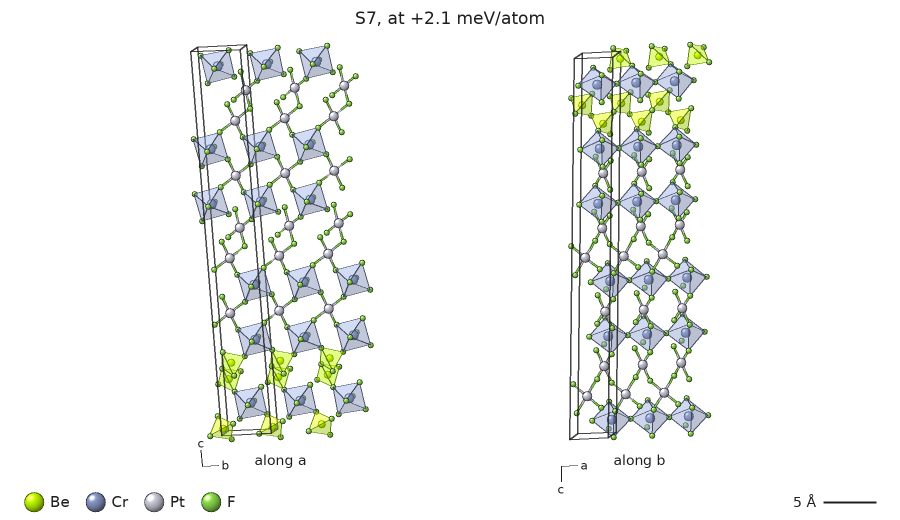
S7, at +2.1 meV/atom, seen along a (left) and along b (right), with its conventional cell outlined. Polyhedra are drawn round Be and Cr.

S8, with 51 atoms in the cell that was calculated:
P1; a 3.814, b 4.861, c 37.113, α 93.1, β 90.8, γ 112.7
Be 0.581 0.971 0.983
Be 0.455 0.757 0.818
Be 0.036 0.911 0.867
Cr 0.273 0.795 0.258
Cr 0.105 0.500 0.041
Cr 0.432 0.152 0.617
Cr 0.262 0.866 0.401
Cr 0.555 0.439 0.925
Cr 0.436 0.233 0.760
Pt 0.655 0.050 0.113
Pt 0.262 0.250 0.187
Pt 0.270 0.409 0.472
Pt 0.877 0.608 0.546
Pt 0.267 0.331 0.329
Pt 0.433 0.691 0.688
F 0.139 0.564 0.213
F 0.221 0.740 0.085
F 0.083 0.360 0.141
F 0.377 0.940 0.158
F 0.448 0.148 0.232
F 0.774 0.795 0.258
F 0.939 0.153 0.068
F 0.604 0.500 0.042
F 0.100 0.440 0.283
F 0.405 0.025 0.303
F 0.296 0.844 0.014
F 0.942 0.235 0.999
F 0.320 0.919 0.572
F 0.396 0.097 0.445
F 0.445 0.299 0.518
F 0.150 0.718 0.500
F 0.600 0.506 0.591
F 0.933 0.152 0.617
F 0.087 0.512 0.426
F 0.762 0.866 0.401
F 0.257 0.799 0.643
F 0.565 0.383 0.661
F 0.435 0.221 0.375
F 0.130 0.637 0.356
F 0.388 0.180 0.883
F 0.531 0.481 0.803
F 0.825 0.994 0.836
F 0.169 0.676 0.848
F 0.752 0.776 0.897
F 0.055 0.439 0.925
F 0.302 0.887 0.787
F 0.936 0.233 0.759
F 0.410 0.100 0.953
F 0.676 0.708 0.967
F 0.609 0.583 0.734
F 0.304 0.998 0.715
Be has 4 F at 1.55–1.56 Å; Cr has 6 F at 1.90–1.91 Å; Pt has 4 F at 1.98–1.99 Å.
Volume 12.42 Å³/atom. Energy +2.4 meV/atom.
By those neighbours, the Be polyhedra share corners with one another and form isolated groups and chains; the Cr polyhedra share corners with one another and form chains; the Pt polyhedra share corners with one another and form isolated groups and chains. All the bonds between cations and anions together form a three-dimensional network.

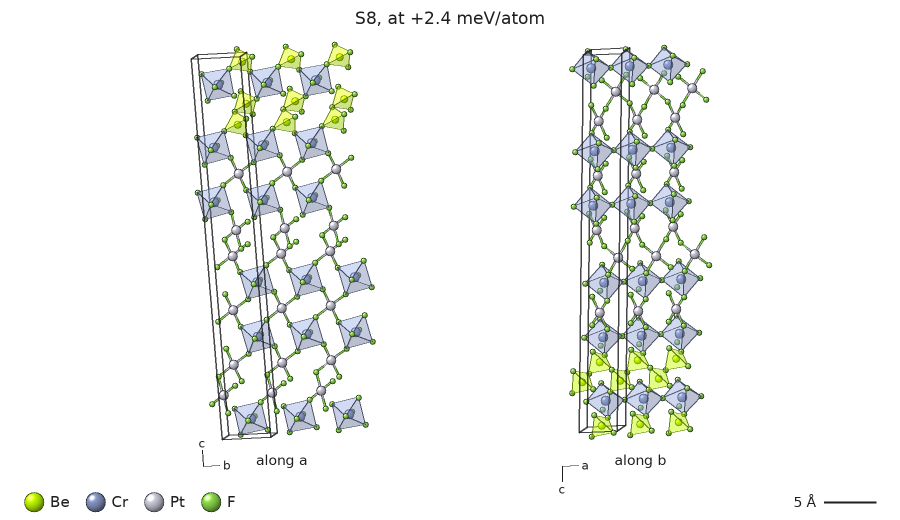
S8, at +2.4 meV/atom, seen along a (left) and along b (right), with its conventional cell outlined. Polyhedra are drawn round Be and Cr.

S9, with 51 atoms in the cell that was calculated:
P1; a 3.815, b 4.873, c 37.097, α 93.3, β 90.2, γ 113.0
Be 0.743 0.250 0.184
Be 0.167 0.098 0.135
Be 0.139 0.039 0.018
Cr 0.754 0.774 0.242
Cr 0.655 0.570 0.077
Cr 0.005 0.139 0.601
Cr 0.853 0.852 0.385
Cr 0.128 0.510 0.960
Cr 0.983 0.213 0.744
Pt 0.855 0.396 0.456
Pt 0.458 0.596 0.530
Pt 0.302 0.314 0.314
Pt 0.989 0.758 0.815
Pt 0.588 0.959 0.889
Pt 0.994 0.676 0.672
F 0.666 0.525 0.199
F 0.819 0.827 0.119
F 0.033 0.332 0.154
F 0.374 0.013 0.166
F 0.894 0.120 0.215
F 0.253 0.774 0.243
F 0.454 0.234 0.105
F 0.155 0.570 0.077
F 0.582 0.423 0.268
F 0.746 0.620 0.341
F 0.847 0.909 0.048
F 0.497 0.302 0.035
F 0.900 0.908 0.556
F 0.982 0.084 0.430
F 0.028 0.287 0.502
F 0.736 0.706 0.484
F 0.177 0.493 0.575
F 0.506 0.140 0.601
F 0.672 0.498 0.411
F 0.353 0.851 0.385
F 0.826 0.785 0.627
F 0.132 0.370 0.646
F 0.024 0.205 0.359
F 0.858 0.009 0.287
F 0.022 0.270 0.916
F 0.112 0.445 0.788
F 0.163 0.648 0.860
F 0.875 0.068 0.843
F 0.295 0.857 0.933
F 0.237 0.775 0.002
F 0.806 0.859 0.770
F 0.483 0.213 0.744
F 0.628 0.510 0.960
F 0.976 0.167 0.988
F 0.161 0.567 0.718
F 0.856 0.982 0.699
Be has 4 F at 1.55–1.56 Å; Cr has 6 F at 1.90–1.91 Å; Pt has 4 F at 1.98–1.99 Å.
Volume 12.42 Å³/atom. Energy +2.4 meV/atom.
By those neighbours, the Be polyhedra share corners with one another and form isolated groups and chains; the Cr polyhedra share corners with one another and form chains; the Pt polyhedra share corners with one another and form isolated groups and chains. All the bonds between cations and anions together form a three-dimensional network.

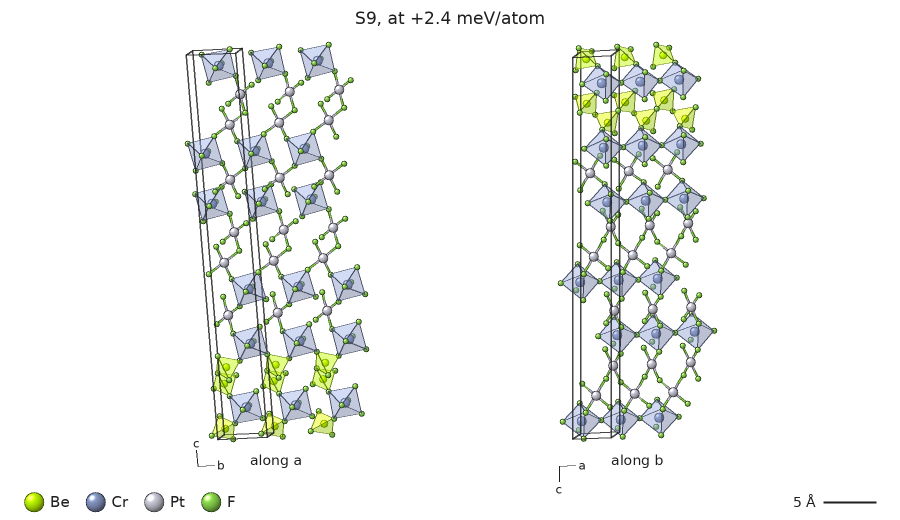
S9, at +2.4 meV/atom, seen along a (left) and along b (right), with its conventional cell outlined. Polyhedra are drawn round Be and Cr.

S10, with 34 atoms in the cell that was calculated:
P1; a 4.480, b 4.814, c 18.785, α 91.3, β 92.4, γ 90.3
Be 0.905 0.901 0.937
Be 0.410 0.248 0.938
Cr 0.186 0.051 0.723
Cr 0.875 0.015 0.291
Cr 0.356 0.504 0.220
Cr 0.705 0.554 0.795
Pt 0.031 0.395 0.507
Pt 0.803 0.540 0.077
Pt 0.661 0.091 0.569
Pt 0.400 0.082 0.445
F 0.127 0.695 0.290
F 0.620 0.333 0.289
F 0.961 0.237 0.795
F 0.449 0.871 0.791
F 0.099 0.187 0.218
F 0.611 0.823 0.223
F 0.443 0.370 0.726
F 0.930 0.732 0.725
F 0.679 0.883 0.372
F 0.919 0.220 0.659
F 0.385 0.418 0.574
F 0.881 0.749 0.568
F 0.181 0.738 0.446
F 0.678 0.409 0.440
F 0.488 0.399 0.869
F 0.582 0.334 0.148
F 0.490 0.424 0.005
F 0.074 0.180 0.937
F 0.952 0.730 0.868
F 0.115 0.671 0.148
F 0.382 0.904 0.643
F 0.144 0.196 0.355
F 0.017 0.744 0.004
F 0.573 0.967 0.942
Be has 4 F at 1.53–1.55 Å; Cr has 6 F at 1.87–1.92 Å; Pt has 4 F at 1.92–2.16 Å; Pt–Pt contacts of 2.54–2.55 Å.
Volume 11.90 Å³/atom. Energy +2.4 meV/atom.
By those neighbours, the Be polyhedra share corners with one another and form chains; the Cr polyhedra share corners with one another and form sheets; the Pt polyhedra share corners with one another and form isolated groups and sheets. All the bonds between cations and anions together form a three-dimensional network.

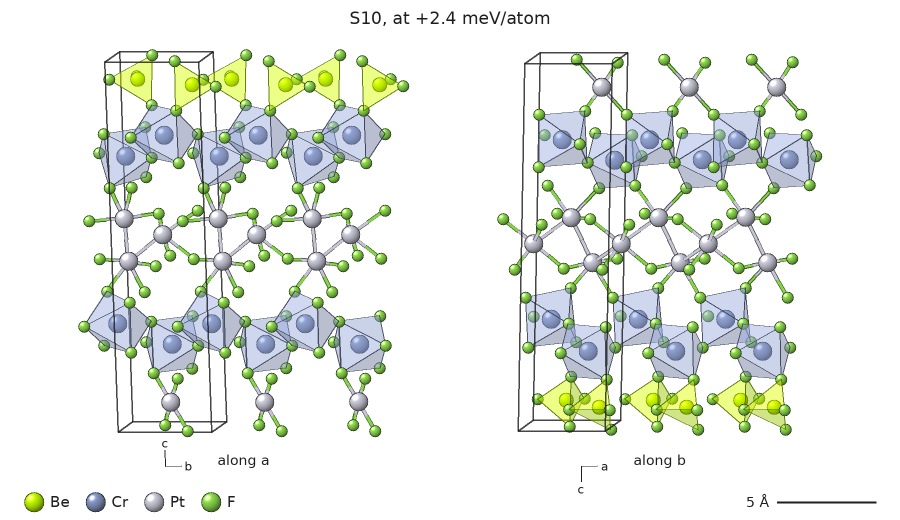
S10, at +2.4 meV/atom, seen along a (left) and along b (right), with its conventional cell outlined. Polyhedra are drawn round Be and Cr.

S11, with 51 atoms in the cell that was calculated:
P1; a 3.818, b 4.839, c 37.169, α 86.8, β 89.6, γ 66.9
Be 0.737 0.732 0.203
Be 0.129 0.991 0.012
Be 0.762 0.675 0.320
Cr 0.749 0.205 0.261
Cr 0.139 0.463 0.070
Cr 0.393 0.866 0.595
Cr 0.273 0.150 0.378
Cr 0.617 0.517 0.954
Cr 0.483 0.800 0.737
Pt 0.156 0.909 0.142
Pt 0.809 0.605 0.450
Pt 0.401 0.406 0.523
Pt 0.021 0.260 0.808
Pt 0.616 0.063 0.882
Pt 0.939 0.333 0.666
F 0.646 0.467 0.219
F 0.275 0.221 0.114
F 0.024 0.614 0.172
F 0.378 0.990 0.186
F 0.896 0.865 0.233
F 0.249 0.205 0.261
F 0.954 0.813 0.097
F 0.639 0.465 0.070
F 0.599 0.546 0.290
F 0.858 0.938 0.303
F 0.291 0.117 0.042
F 0.033 0.725 0.028
F 0.269 0.095 0.550
F 0.377 0.914 0.422
F 0.522 0.716 0.495
F 0.233 0.295 0.478
F 0.578 0.509 0.569
F 0.893 0.865 0.595
F 0.099 0.501 0.405
F 0.772 0.151 0.379
F 0.217 0.223 0.620
F 0.495 0.637 0.639
F 0.471 0.804 0.350
F 0.122 0.412 0.336
F 0.486 0.754 0.910
F 0.583 0.571 0.782
F 0.737 0.372 0.854
F 0.446 0.951 0.837
F 0.799 0.166 0.927
F 0.117 0.517 0.953
F 0.305 0.157 0.763
F 0.983 0.801 0.737
F 0.421 0.865 0.981
F 0.769 0.256 0.996
F 0.663 0.442 0.712
F 0.383 0.029 0.692
Be has 4 F at 1.54–1.56 Å; Cr has 6 F at 1.90–1.91 Å; Pt has 4 F at 1.98 Å.
Volume 12.37 Å³/atom. Energy +2.5 meV/atom.
By those neighbours, no two Be share an anion; the Cr polyhedra share corners with one another and form chains; the Pt polyhedra share corners with one another and form isolated groups and chains. All the bonds between cations and anions together form a three-dimensional network.

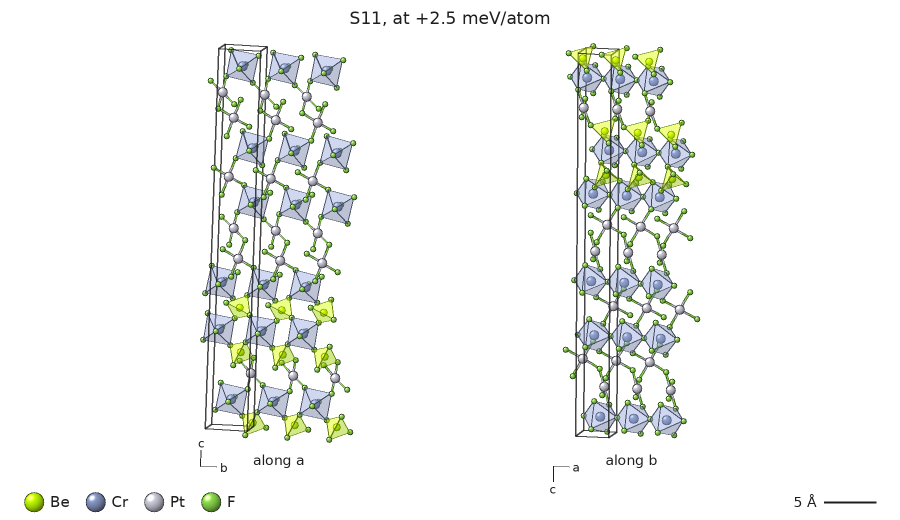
S11, at +2.5 meV/atom, seen along a (left) and along b (right), with its conventional cell outlined. Polyhedra are drawn round Be and Cr.

S12, with 51 atoms in the cell that was calculated:
P1; a 3.814, b 4.872, c 37.090, α 93.3, β 90.0, γ 113.0
Be 0.678 0.089 0.134
Be 0.257 0.243 0.183
Be 0.145 0.029 0.017
Cr 0.770 0.767 0.240
Cr 0.660 0.561 0.075
Cr 0.018 0.130 0.600
Cr 0.872 0.843 0.384
Cr 0.134 0.500 0.959
Cr 0.993 0.204 0.742
Pt 0.871 0.387 0.455
Pt 0.472 0.587 0.528
Pt 0.321 0.306 0.312
Pt 0.997 0.749 0.814
Pt 0.596 0.950 0.887
Pt 0.004 0.666 0.671
F 0.609 0.519 0.197
F 0.758 0.819 0.118
F 0.047 0.324 0.152
F 0.389 0.005 0.165
F 0.978 0.113 0.214
F 0.270 0.767 0.242
F 0.524 0.223 0.104
F 0.160 0.561 0.075
F 0.597 0.416 0.267
F 0.766 0.612 0.339
F 0.850 0.901 0.047
F 0.505 0.291 0.033
F 0.913 0.898 0.555
F 0.000 0.075 0.428
F 0.041 0.277 0.500
F 0.750 0.696 0.483
F 0.190 0.484 0.574
F 0.519 0.130 0.599
F 0.690 0.489 0.409
F 0.372 0.843 0.384
F 0.838 0.776 0.625
F 0.143 0.360 0.644
F 0.044 0.197 0.358
F 0.880 0.001 0.285
F 0.029 0.260 0.915
F 0.121 0.435 0.787
F 0.171 0.639 0.859
F 0.882 0.059 0.842
F 0.302 0.847 0.932
F 0.634 0.500 0.958
F 0.815 0.850 0.768
F 0.493 0.203 0.742
F 0.983 0.157 0.987
F 0.242 0.765 0.001
F 0.170 0.558 0.717
F 0.866 0.973 0.698
Be has 4 F at 1.55–1.56 Å; Cr has 6 F at 1.90–1.91 Å; Pt has 4 F at 1.98–1.99 Å.
Volume 12.41 Å³/atom. Energy +2.6 meV/atom.
By those neighbours, the Be polyhedra share corners with one another and form isolated groups and chains; the Cr polyhedra share corners with one another and form chains; the Pt polyhedra share corners with one another and form isolated groups and chains. All the bonds between cations and anions together form a three-dimensional network.

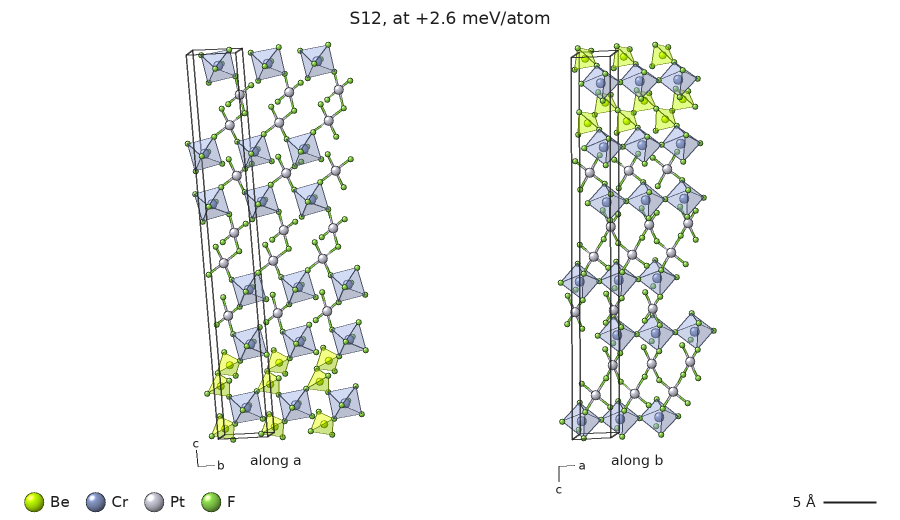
S12, at +2.6 meV/atom, seen along a (left) and along b (right), with its conventional cell outlined. Polyhedra are drawn round Be and Cr.

S13, with 51 atoms in the cell that was calculated:
P1; a 3.817, b 4.828, c 37.173, α 92.8, β 90.5, γ 112.7
Be 0.995 0.274 0.204
Be 0.859 0.014 0.013
Be 0.036 0.329 0.321
Cr 0.016 0.800 0.262
Cr 0.378 0.541 0.071
Cr 0.721 0.138 0.596
Cr 0.556 0.854 0.379
Cr 0.845 0.488 0.955
Cr 0.699 0.205 0.738
Pt 0.406 0.096 0.143
Pt 0.568 0.400 0.451
Pt 0.173 0.598 0.524
Pt 0.701 0.744 0.810
Pt 0.301 0.943 0.883
Pt 0.709 0.671 0.667
F 0.906 0.539 0.220
F 0.523 0.783 0.115
F 0.276 0.391 0.173
F 0.635 0.015 0.187
F 0.159 0.141 0.234
F 0.516 0.800 0.262
F 0.195 0.192 0.098
F 0.878 0.540 0.072
F 0.870 0.459 0.291
F 0.130 0.065 0.304
F 0.569 0.887 0.043
F 0.219 0.278 0.029
F 0.613 0.909 0.551
F 0.694 0.091 0.423
F 0.746 0.289 0.496
F 0.451 0.710 0.479
F 0.892 0.495 0.570
F 0.222 0.139 0.595
F 0.378 0.503 0.406
F 0.057 0.854 0.380
F 0.541 0.781 0.621
F 0.849 0.366 0.640
F 0.747 0.201 0.351
F 0.397 0.592 0.337
F 0.737 0.251 0.911
F 0.829 0.433 0.783
F 0.875 0.633 0.855
F 0.582 0.054 0.838
F 0.013 0.839 0.928
F 0.345 0.488 0.954
F 0.520 0.847 0.764
F 0.198 0.204 0.738
F 0.693 0.140 0.982
F 0.954 0.748 0.997
F 0.876 0.562 0.713
F 0.569 0.977 0.694
Be has 4 F at 1.54–1.56 Å; Cr has 6 F at 1.90–1.91 Å; Pt has 4 F at 1.98–1.99 Å.
Volume 12.37 Å³/atom. Energy +2.6 meV/atom.
By those neighbours, no two Be share an anion; the Cr polyhedra share corners with one another and form chains; the Pt polyhedra share corners with one another and form isolated groups and chains. All the bonds between cations and anions together form a three-dimensional network.

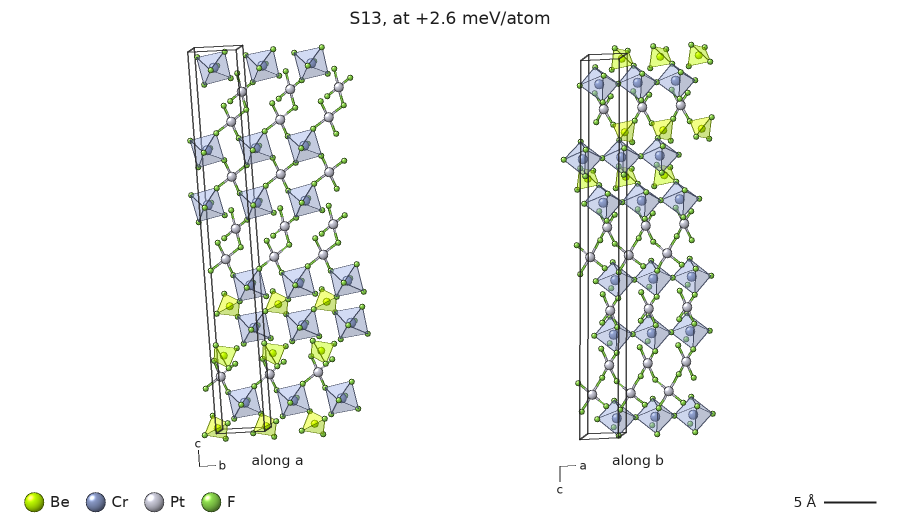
S13, at +2.6 meV/atom, seen along a (left) and along b (right), with its conventional cell outlined. Polyhedra are drawn round Be and Cr.

S14, with 34 atoms in the cell that was calculated:
P1; a 4.951, b 5.226, c 17.862, α 83.5, β 86.1, γ 89.7
Be 0.210 0.506 0.803
Be 0.482 0.999 0.805
Cr 0.041 0.456 0.992
Cr 0.543 0.955 0.994
Cr 0.235 0.529 0.512
Cr 0.735 0.028 0.513
Pt 0.906 0.253 0.687
Pt 0.921 0.746 0.151
Pt 0.296 0.541 0.310
Pt 0.793 0.037 0.312
F 0.181 0.469 0.890
F 0.859 0.010 0.611
F 0.944 0.333 0.482
F 0.060 0.523 0.609
F 0.861 0.773 0.967
F 0.379 0.274 0.779
F 0.333 0.774 0.776
F 0.939 0.488 0.766
F 0.777 0.993 0.772
F 0.428 0.223 0.543
F 0.347 0.641 0.018
F 0.451 0.962 0.892
F 0.413 0.537 0.414
F 0.635 0.941 0.096
F 0.738 0.269 0.967
F 0.883 0.451 0.092
F 0.044 0.837 0.483
F 0.638 0.376 0.276
F 0.975 0.039 0.210
F 0.207 0.546 0.204
F 0.950 0.697 0.344
F 0.226 0.143 0.019
F 0.528 0.722 0.541
F 0.609 0.042 0.414
Be has 4 F at 1.54–1.55 Å; Cr has 6 F at 1.89–1.91 Å; Pt has 4 F at 1.98–1.99 Å.
Volume 13.47 Å³/atom. Energy +2.6 meV/atom.
By those neighbours, the Be polyhedra share corners with one another and form chains; the Cr polyhedra share corners with one another and form sheets; the Pt polyhedra share corners with one another and form isolated groups and chains. All the bonds between cations and anions together form a three-dimensional network.

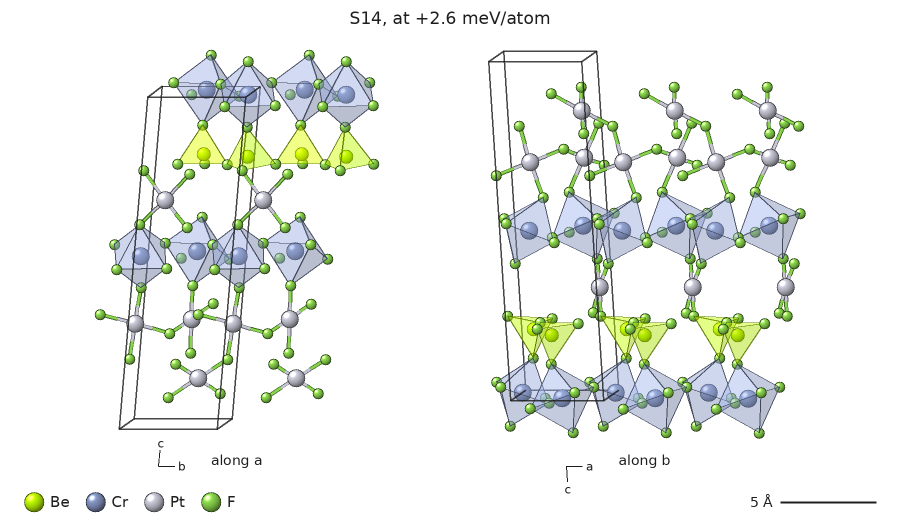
S14, at +2.6 meV/atom, seen along a (left) and along b (right), with its conventional cell outlined. Polyhedra are drawn round Be and Cr.

S15, with 51 atoms in the cell that was calculated:
P1; a 3.815, b 4.860, c 37.095, α 93.0, β 90.8, γ 112.7
Be 0.158 0.994 0.000
Be 0.370 0.419 0.476
Be 0.955 0.578 0.524
Cr 0.350 0.819 0.275
Cr 0.179 0.523 0.058
Cr 0.475 0.101 0.582
Cr 0.350 0.896 0.418
Cr 0.636 0.465 0.942
Cr 0.471 0.174 0.725
Pt 0.726 0.072 0.130
Pt 0.335 0.274 0.203
Pt 0.351 0.357 0.346
Pt 0.481 0.718 0.797
Pt 0.087 0.917 0.870
Pt 0.474 0.639 0.654
F 0.215 0.588 0.230
F 0.291 0.762 0.102
F 0.152 0.383 0.158
F 0.445 0.962 0.175
F 0.524 0.173 0.249
F 0.850 0.820 0.275
F 0.014 0.176 0.085
F 0.679 0.523 0.059
F 0.177 0.466 0.300
F 0.483 0.050 0.319
F 0.327 0.868 0.030
F 0.065 0.260 0.016
F 0.307 0.853 0.539
F 0.444 0.143 0.461
F 0.740 0.657 0.493
F 0.086 0.340 0.507
F 0.678 0.448 0.555
F 0.976 0.101 0.583
F 0.215 0.549 0.445
F 0.850 0.896 0.417
F 0.301 0.750 0.608
F 0.612 0.335 0.627
F 0.523 0.247 0.392
F 0.219 0.663 0.373
F 0.521 0.227 0.898
F 0.604 0.405 0.770
F 0.660 0.607 0.842
F 0.366 0.027 0.825
F 0.803 0.813 0.915
F 0.136 0.466 0.941
F 0.295 0.821 0.751
F 0.970 0.174 0.725
F 0.444 0.120 0.970
F 0.797 0.729 0.984
F 0.645 0.528 0.700
F 0.338 0.944 0.681
Be has 4 F at 1.55–1.56 Å; Cr has 6 F at 1.90–1.91 Å; Pt has 4 F at 1.98 Å.
Volume 12.41 Å³/atom. Energy +2.6 meV/atom.
By those neighbours, the Be polyhedra share corners with one another and form isolated groups and chains; the Cr polyhedra share corners with one another and form chains; the Pt polyhedra share corners with one another and form isolated groups and chains. All the bonds between cations and anions together form a three-dimensional network.

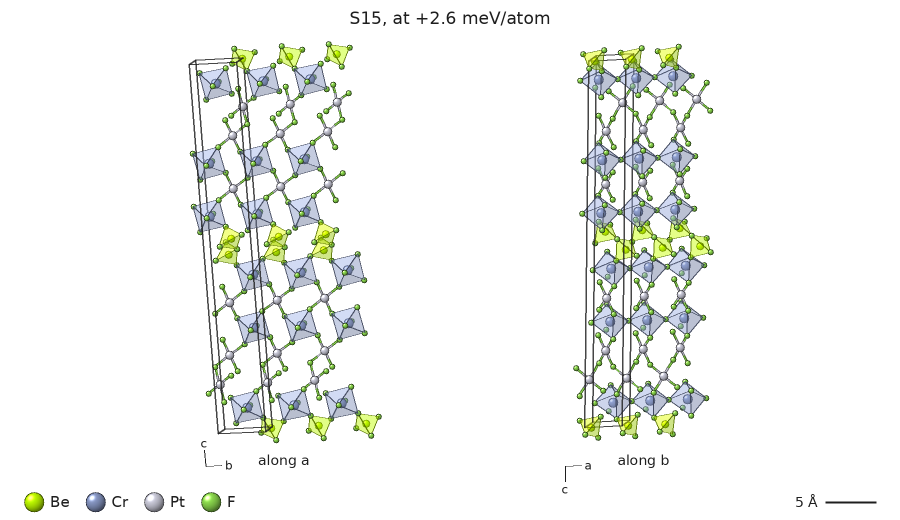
S15, at +2.6 meV/atom, seen along a (left) and along b (right), with its conventional cell outlined. Polyhedra are drawn round Be and Cr.

S16, with 34 atoms in the cell that was calculated:
P1; a 4.983, b 5.199, c 17.798, α 90.1, β 95.8, γ 90.4
Be 0.707 0.583 0.196
Be 0.433 0.078 0.196
Cr 0.755 0.551 0.006
Cr 0.254 0.049 0.007
Cr 0.850 0.490 0.488
Cr 0.348 0.990 0.487
Pt 0.075 0.282 0.313
Pt 0.113 0.687 0.849
Pt 0.947 0.408 0.689
Pt 0.452 0.905 0.691
F 0.684 0.581 0.109
F 0.168 0.008 0.389
F 0.160 0.287 0.516
F 0.957 0.523 0.390
F 0.952 0.244 0.030
F 0.549 0.346 0.221
F 0.605 0.844 0.223
F 0.998 0.546 0.233
F 0.163 0.052 0.230
F 0.639 0.194 0.458
F 0.077 0.742 0.032
F 0.403 0.079 0.109
F 0.747 0.460 0.588
F 0.094 0.012 0.906
F 0.434 0.355 0.981
F 0.824 0.529 0.903
F 0.056 0.790 0.517
F 0.634 0.230 0.726
F 0.415 0.839 0.799
F 0.138 0.364 0.791
F 0.269 0.580 0.655
F 0.558 0.857 0.983
F 0.537 0.692 0.461
F 0.531 0.973 0.586
Be has 4 F at 1.54–1.55 Å; Cr has 6 F at 1.89–1.91 Å; Pt has 4 F at 1.97–1.99 Å.
Volume 13.49 Å³/atom. Energy +2.6 meV/atom.
By those neighbours, the Be polyhedra share corners with one another and form chains; the Cr polyhedra share corners with one another and form sheets; the Pt polyhedra share corners with one another and form isolated groups and chains. All the bonds between cations and anions together form a three-dimensional network.

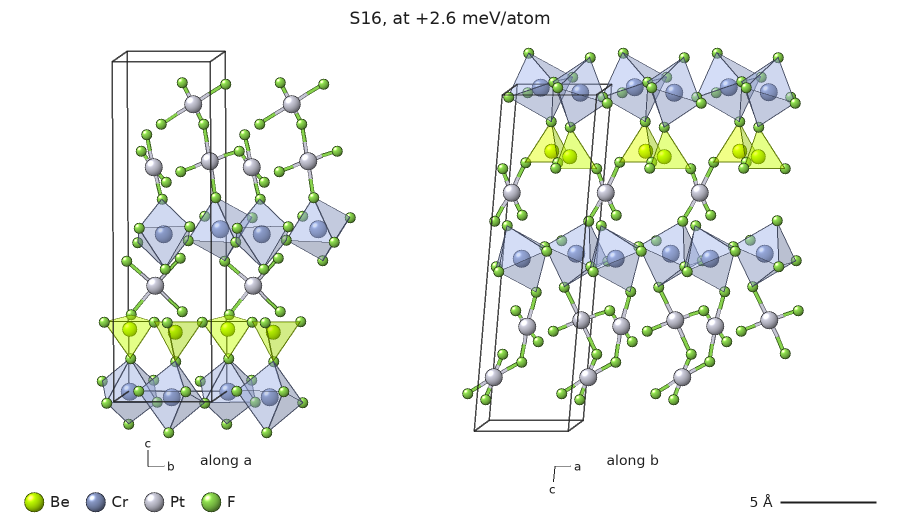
S16, at +2.6 meV/atom, seen along a (left) and along b (right), with its conventional cell outlined. Polyhedra are drawn round Be and Cr.

S17, with 51 atoms in the cell that was calculated:
P1; a 3.814, b 4.861, c 37.104, α 93.0, β 90.8, γ 112.7
Be 0.541 0.088 0.134
Be 0.124 0.240 0.183
Be 0.995 0.028 0.017
Cr 0.646 0.763 0.240
Cr 0.517 0.560 0.075
Cr 0.822 0.129 0.599
Cr 0.650 0.841 0.384
Cr 0.977 0.500 0.959
Cr 0.814 0.203 0.742
Pt 0.660 0.385 0.455
Pt 0.268 0.585 0.528
Pt 0.650 0.303 0.312
Pt 0.826 0.748 0.814
Pt 0.430 0.949 0.887
Pt 0.817 0.666 0.671
F 0.478 0.514 0.197
F 0.620 0.817 0.118
F 0.911 0.322 0.152
F 0.256 0.002 0.165
F 0.848 0.109 0.213
F 0.147 0.763 0.241
F 0.384 0.223 0.104
F 0.017 0.560 0.075
F 0.473 0.412 0.267
F 0.784 0.997 0.285
F 0.703 0.900 0.047
F 0.355 0.290 0.033
F 0.711 0.897 0.555
F 0.785 0.072 0.428
F 0.837 0.276 0.500
F 0.542 0.695 0.483
F 0.991 0.483 0.574
F 0.323 0.129 0.599
F 0.475 0.487 0.409
F 0.150 0.841 0.384
F 0.645 0.775 0.625
F 0.953 0.359 0.644
F 0.824 0.194 0.358
F 0.517 0.611 0.339
F 0.865 0.260 0.915
F 0.948 0.434 0.787
F 0.005 0.638 0.859
F 0.712 0.058 0.842
F 0.141 0.847 0.932
F 0.477 0.500 0.958
F 0.639 0.850 0.768
F 0.314 0.203 0.742
F 0.829 0.157 0.987
F 0.089 0.764 0.001
F 0.988 0.557 0.717
F 0.682 0.973 0.698
Be has 4 F at 1.55–1.56 Å; Cr has 6 F at 1.90–1.91 Å; Pt has 4 F at 1.98–1.99 Å.
Volume 12.42 Å³/atom. Energy +2.6 meV/atom.
By those neighbours, the Be polyhedra share corners with one another and form isolated groups and chains; the Cr polyhedra share corners with one another and form chains; the Pt polyhedra share corners with one another and form isolated groups and chains. All the bonds between cations and anions together form a three-dimensional network.

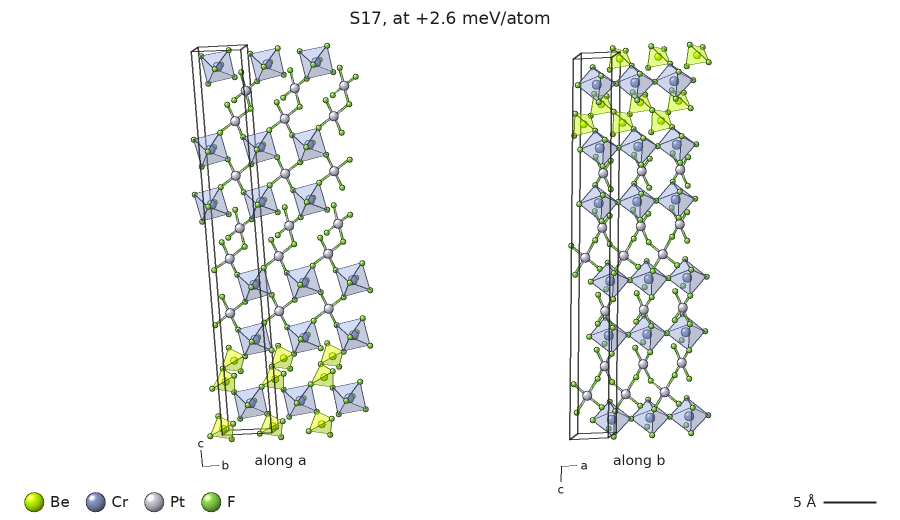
S17, at +2.6 meV/atom, seen along a (left) and along b (right), with its conventional cell outlined. Polyhedra are drawn round Be and Cr.

S18, with 51 atoms in the cell that was calculated:
P1; a 3.816, b 4.829, c 37.167, α 92.7, β 90.6, γ 112.7
Be 0.259 0.061 0.122
Be 0.719 0.006 0.006
Be 0.527 0.664 0.672
Cr 0.871 0.791 0.254
Cr 0.237 0.534 0.064
Cr 0.009 0.138 0.614
Cr 0.857 0.858 0.397
Cr 0.705 0.481 0.947
Cr 0.545 0.190 0.730
Pt 0.848 0.241 0.183
Pt 0.861 0.397 0.469
Pt 0.463 0.594 0.542
Pt 0.864 0.325 0.326
Pt 0.560 0.736 0.802
Pt 0.163 0.935 0.876
F 0.730 0.557 0.210
F 0.349 0.796 0.106
F 0.620 0.320 0.139
F 0.981 0.946 0.153
F 0.054 0.148 0.228
F 0.372 0.792 0.255
F 0.092 0.193 0.092
F 0.737 0.534 0.064
F 0.696 0.434 0.280
F 0.002 0.020 0.299
F 0.425 0.876 0.035
F 0.078 0.267 0.022
F 0.897 0.903 0.570
F 0.988 0.086 0.442
F 0.036 0.285 0.514
F 0.742 0.707 0.497
F 0.178 0.490 0.587
F 0.509 0.139 0.613
F 0.679 0.501 0.423
F 0.356 0.858 0.397
F 0.814 0.790 0.642
F 0.166 0.399 0.656
F 0.033 0.216 0.372
F 0.727 0.631 0.353
F 0.596 0.244 0.903
F 0.679 0.425 0.774
F 0.741 0.624 0.847
F 0.448 0.047 0.831
F 0.872 0.831 0.920
F 0.205 0.481 0.947
F 0.369 0.839 0.757
F 0.045 0.189 0.731
F 0.555 0.135 0.975
F 0.815 0.741 0.990
F 0.693 0.538 0.703
F 0.433 0.930 0.688
Be has 4 F at 1.54–1.56 Å; Cr has 6 F at 1.90–1.91 Å; Pt has 4 F at 1.98–1.99 Å.
Volume 12.37 Å³/atom. Energy +2.7 meV/atom.
By those neighbours, no two Be share an anion; the Cr polyhedra share corners with one another and form chains; the Pt polyhedra share corners with one another and form isolated groups and chains. All the bonds between cations and anions together form a three-dimensional network.

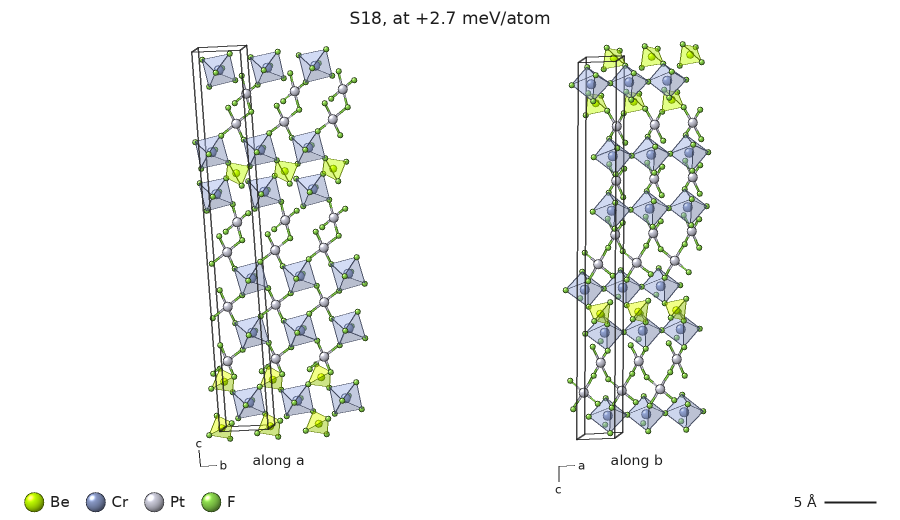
S18, at +2.7 meV/atom, seen along a (left) and along b (right), with its conventional cell outlined. Polyhedra are drawn round Be and Cr.

S19, with 51 atoms in the cell that was calculated:
P1; a 3.815, b 4.871, c 37.083, α 93.2, β 90.0, γ 113.1
Be 0.892 0.087 0.143
Be 0.472 0.247 0.191
Be 0.626 0.664 0.667
Cr 0.985 0.770 0.249
Cr 0.881 0.564 0.085
Cr 0.111 0.136 0.609
Cr 0.970 0.845 0.392
Cr 0.792 0.486 0.942
Cr 0.641 0.192 0.725
Pt 0.337 0.024 0.013
Pt 0.972 0.389 0.464
Pt 0.571 0.588 0.537
Pt 0.979 0.308 0.321
Pt 0.651 0.741 0.797
Pt 0.252 0.941 0.871
F 0.823 0.522 0.206
F 0.968 0.812 0.128
F 0.262 0.325 0.160
F 0.603 0.009 0.174
F 0.191 0.117 0.222
F 0.486 0.770 0.250
F 0.740 0.217 0.112
F 0.382 0.564 0.084
F 0.808 0.418 0.275
F 0.117 0.004 0.294
F 0.055 0.916 0.059
F 0.778 0.330 0.040
F 0.003 0.898 0.565
F 0.098 0.076 0.437
F 0.145 0.277 0.509
F 0.856 0.698 0.492
F 0.282 0.484 0.582
F 0.612 0.136 0.608
F 0.791 0.491 0.418
F 0.470 0.845 0.392
F 0.915 0.790 0.637
F 0.266 0.398 0.651
F 0.148 0.199 0.367
F 0.843 0.615 0.348
F 0.688 0.255 0.897
F 0.772 0.430 0.769
F 0.827 0.630 0.842
F 0.537 0.051 0.825
F 0.967 0.840 0.916
F 0.292 0.486 0.942
F 0.464 0.844 0.752
F 0.141 0.192 0.726
F 0.616 0.133 0.968
F 0.895 0.717 0.986
F 0.790 0.538 0.698
F 0.532 0.930 0.683
Be has 4 F at 1.55–1.56 Å; Cr has 6 F at 1.90–1.91 Å; Pt has 4 F at 1.98 Å.
Volume 12.41 Å³/atom. Energy +2.7 meV/atom.

S20, with 51 atoms in the cell that was calculated:
P1; a 3.815, b 4.859, c 37.092, α 93.0, β 90.7, γ 112.7
Be 0.268 0.253 0.192
Be 0.683 0.093 0.143
Be 0.458 0.670 0.668
Cr 0.287 0.777 0.249
Cr 0.163 0.570 0.085
Cr 0.439 0.142 0.610
Cr 0.281 0.852 0.393
Cr 0.161 0.493 0.942
Cr 0.981 0.200 0.726
Pt 0.160 0.030 0.014
Pt 0.289 0.394 0.464
Pt 0.892 0.593 0.538
Pt 0.284 0.315 0.321
Pt 0.000 0.749 0.797
Pt 0.610 0.949 0.871
F 0.194 0.530 0.206
F 0.331 0.818 0.128
F 0.552 0.331 0.161
F 0.898 0.015 0.174
F 0.423 0.124 0.223
F 0.787 0.777 0.250
F 0.961 0.223 0.112
F 0.662 0.570 0.084
F 0.113 0.425 0.276
F 0.417 0.009 0.294
F 0.337 0.921 0.059
F 0.025 0.336 0.041
F 0.328 0.903 0.565
F 0.414 0.083 0.437
F 0.465 0.283 0.510
F 0.173 0.703 0.493
F 0.605 0.489 0.583
F 0.939 0.142 0.609
F 0.106 0.498 0.419
F 0.781 0.851 0.393
F 0.290 0.797 0.637
F 0.551 0.405 0.652
F 0.455 0.206 0.367
F 0.150 0.622 0.348
F 0.050 0.261 0.898
F 0.121 0.438 0.770
F 0.183 0.639 0.843
F 0.887 0.060 0.826
F 0.330 0.846 0.916
F 0.662 0.493 0.942
F 0.805 0.852 0.753
F 0.481 0.200 0.726
F 0.984 0.139 0.968
F 0.294 0.723 0.987
F 0.170 0.545 0.698
F 0.819 0.935 0.683
Be has 4 F at 1.55–1.56 Å; Cr has 6 F at 1.90–1.91 Å; Pt has 4 F at 1.98 Å.
Volume 12.41 Å³/atom. Energy +2.7 meV/atom.

S21, with 51 atoms in the cell that was calculated:
P1; a 3.817, b 4.827, c 37.175, α 92.8, β 90.5, γ 112.7
Be 0.758 0.065 0.130
Be 0.218 0.008 0.014
Be 0.900 0.327 0.321
Cr 0.379 0.799 0.263
Cr 0.736 0.538 0.072
Cr 0.079 0.136 0.596
Cr 0.916 0.853 0.379
Cr 0.205 0.483 0.955
Cr 0.053 0.201 0.739
Pt 0.348 0.243 0.191
Pt 0.925 0.398 0.451
Pt 0.530 0.596 0.525
Pt 0.057 0.741 0.810
Pt 0.659 0.939 0.884
Pt 0.065 0.668 0.667
F 0.233 0.556 0.219
F 0.849 0.801 0.114
F 0.117 0.323 0.147
F 0.477 0.948 0.161
F 0.561 0.148 0.236
F 0.879 0.800 0.263
F 0.591 0.198 0.101
F 0.236 0.537 0.072
F 0.189 0.453 0.291
F 0.805 0.593 0.337
F 0.924 0.879 0.043
F 0.577 0.269 0.030
F 0.971 0.907 0.551
F 0.050 0.088 0.424
F 0.102 0.287 0.497
F 0.807 0.708 0.479
F 0.250 0.493 0.570
F 0.579 0.136 0.596
F 0.740 0.501 0.406
F 0.417 0.852 0.380
F 0.899 0.778 0.621
F 0.207 0.363 0.641
F 0.065 0.200 0.352
F 0.539 0.063 0.305
F 0.096 0.246 0.911
F 0.184 0.429 0.783
F 0.232 0.630 0.856
F 0.939 0.051 0.838
F 0.373 0.834 0.929
F 0.705 0.483 0.955
F 0.875 0.844 0.765
F 0.553 0.200 0.739
F 0.055 0.137 0.983
F 0.314 0.743 0.998
F 0.230 0.559 0.713
F 0.924 0.973 0.694
Be has 4 F at 1.54–1.56 Å; Cr has 6 F at 1.90–1.91 Å; Pt has 4 F at 1.98–1.99 Å.
Volume 12.37 Å³/atom. Energy +2.7 meV/atom.

S22, with 51 atoms in the cell that was calculated:
P1; a 3.817, b 4.828, c 37.171, α 92.8, β 90.5, γ 112.7
Be 0.387 0.061 0.131
Be 0.848 0.004 0.014
Be 0.029 0.323 0.322
Cr 0.009 0.795 0.264
Cr 0.366 0.534 0.072
Cr 0.718 0.133 0.596
Cr 0.550 0.849 0.380
Cr 0.835 0.479 0.956
Cr 0.690 0.197 0.739
Pt 0.978 0.239 0.192
Pt 0.563 0.395 0.452
Pt 0.170 0.593 0.525
Pt 0.691 0.736 0.811
Pt 0.290 0.934 0.884
Pt 0.703 0.665 0.668
F 0.866 0.553 0.220
F 0.479 0.796 0.114
F 0.747 0.319 0.148
F 0.106 0.943 0.162
F 0.189 0.144 0.236
F 0.510 0.797 0.263
F 0.221 0.193 0.101
F 0.866 0.533 0.072
F 0.862 0.449 0.292
F 0.123 0.057 0.306
F 0.554 0.875 0.044
F 0.207 0.265 0.031
F 0.611 0.904 0.552
F 0.688 0.085 0.424
F 0.742 0.284 0.497
F 0.446 0.706 0.480
F 0.890 0.490 0.571
F 0.219 0.133 0.596
F 0.372 0.498 0.407
F 0.050 0.849 0.381
F 0.538 0.775 0.622
F 0.846 0.360 0.641
F 0.741 0.197 0.352
F 0.390 0.587 0.338
F 0.727 0.242 0.912
F 0.820 0.425 0.784
F 0.863 0.624 0.856
F 0.571 0.045 0.839
F 0.003 0.830 0.929
F 0.335 0.479 0.955
F 0.511 0.839 0.765
F 0.190 0.196 0.739
F 0.684 0.133 0.984
F 0.944 0.739 0.998
F 0.867 0.555 0.714
F 0.561 0.969 0.694
Be has 4 F at 1.54–1.56 Å; Cr has 6 F at 1.90–1.91 Å; Pt has 4 F at 1.98–1.99 Å.
Volume 12.37 Å³/atom. Energy +2.8 meV/atom.

S23, with 51 atoms in the cell that was calculated:
P1; a 3.817, b 4.837, c 37.152, α 87.0, β 89.7, γ 66.9
Be 0.907 0.063 0.861
Be 0.295 0.326 0.670
Be 0.140 0.663 0.336
Cr 0.306 0.800 0.728
Cr 0.913 0.541 0.918
Cr 0.650 0.138 0.394
Cr 0.783 0.852 0.612
Cr 0.996 0.471 0.061
Cr 0.130 0.189 0.278
Pt 0.324 0.246 0.800
Pt 0.454 0.005 0.990
Pt 0.780 0.396 0.540
Pt 0.186 0.593 0.466
Pt 0.129 0.733 0.206
Pt 0.533 0.931 0.133
F 0.442 0.560 0.772
F 0.816 0.794 0.875
F 0.546 0.324 0.844
F 0.192 0.951 0.829
F 0.121 0.152 0.755
F 0.806 0.801 0.729
F 0.066 0.191 0.891
F 0.413 0.541 0.919
F 0.458 0.453 0.700
F 0.200 0.060 0.686
F 0.738 0.895 0.945
F 0.014 0.308 0.963
F 0.755 0.902 0.439
F 0.652 0.088 0.568
F 0.607 0.283 0.495
F 0.897 0.706 0.511
F 0.477 0.489 0.421
F 0.150 0.138 0.395
F 0.965 0.501 0.585
F 0.283 0.852 0.611
F 0.848 0.789 0.367
F 0.499 0.398 0.352
F 0.587 0.200 0.639
F 0.935 0.591 0.654
F 0.096 0.242 0.106
F 0.003 0.424 0.234
F 0.959 0.621 0.161
F 0.248 0.043 0.178
F 0.818 0.828 0.087
F 0.496 0.471 0.061
F 0.310 0.837 0.251
F 0.630 0.188 0.278
F 0.174 0.114 0.036
F 0.895 0.699 0.017
F 0.977 0.537 0.306
F 0.235 0.929 0.321
Be has 4 F at 1.55–1.56 Å; Cr has 6 F at 1.90–1.91 Å; Pt has 4 F at 1.98–1.99 Å.
Volume 12.35 Å³/atom. Energy +3.0 meV/atom.

S24, with 51 atoms in the cell that was calculated:
P1; a 5.023, b 5.117, c 26.807, α 92.1, β 92.2, γ 90.1
Be 0.540 0.940 0.418
Be 0.203 0.185 0.196
Be 0.896 0.654 0.196
Cr 0.158 0.039 0.995
Cr 0.657 0.539 0.995
Cr 0.893 0.125 0.654
Cr 0.393 0.623 0.653
Cr 0.302 0.181 0.318
Cr 0.801 0.685 0.318
Pt 0.501 0.002 0.758
Pt 0.114 0.920 0.861
Pt 0.612 0.416 0.862
Pt 0.336 0.643 0.518
Pt 0.840 0.134 0.519
Pt 0.483 0.862 0.111
F 0.999 0.000 0.930
F 0.539 0.669 0.719
F 0.698 0.427 0.636
F 0.794 0.163 0.722
F 0.460 0.839 0.977
F 0.938 0.242 0.838
F 0.447 0.338 0.795
F 0.202 0.836 0.792
F 0.286 0.595 0.885
F 0.579 0.929 0.637
F 0.967 0.740 0.014
F 0.782 0.500 0.929
F 0.245 0.570 0.587
F 0.755 0.807 0.385
F 0.117 0.497 0.336
F 0.322 0.071 0.385
F 0.207 0.321 0.671
F 0.161 0.309 0.494
F 0.676 0.160 0.451
F 0.415 0.721 0.448
F 0.510 0.974 0.542
F 0.982 0.997 0.305
F 0.086 0.820 0.670
F 0.006 0.090 0.587
F 0.301 0.266 0.250
F 0.533 0.573 0.061
F 0.350 0.336 0.976
F 0.307 0.086 0.061
F 0.620 0.371 0.331
F 0.446 0.137 0.163
F 0.633 0.650 0.165
F 0.060 0.425 0.175
F 0.033 0.928 0.195
F 0.856 0.240 0.014
F 0.484 0.866 0.300
F 0.834 0.581 0.250
Be has 4 F at 1.54–1.57 Å; Cr has 6 F at 1.88–1.92 Å; Pt has 4 F at 1.97–1.99 Å.
Volume 13.49 Å³/atom. Energy +3.5 meV/atom.
By those neighbours, the Be polyhedra share corners with one another and form isolated groups and chains; the Cr polyhedra share corners with one another and form sheets; the Pt polyhedra share corners with one another and form isolated groups, chains and sheets. All the bonds between cations and anions together form a three-dimensional network.

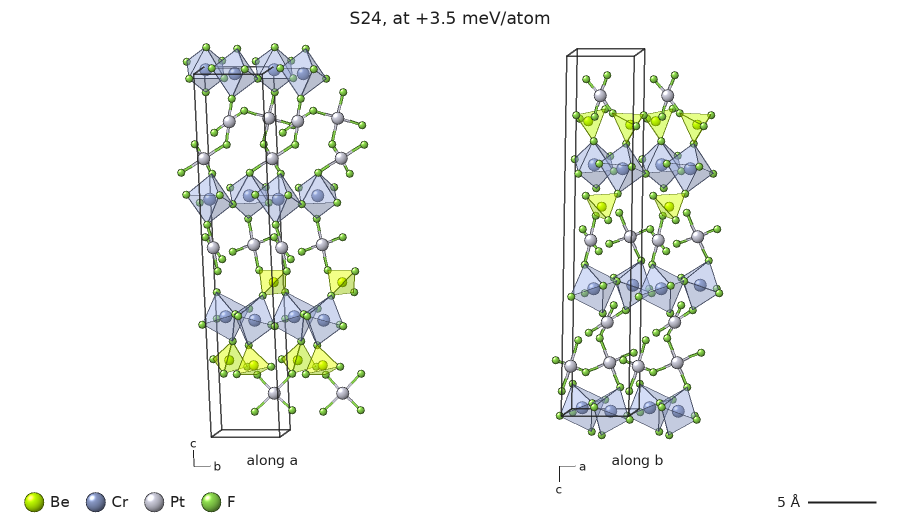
S24, at +3.5 meV/atom, seen along a (left) and along b (right), with its conventional cell outlined. Polyhedra are drawn round Be and Cr.

S25, with 51 atoms in the cell that was calculated:
P1; a 5.038, b 5.104, c 26.942, α 86.7, β 86.0, γ 89.6
Be 0.492 0.493 0.583
Be 0.131 0.149 0.803
Be 0.823 0.681 0.804
Cr 0.262 0.002 0.003
Cr 0.761 0.502 0.004
Cr 0.887 0.432 0.347
Cr 0.386 0.933 0.348
Cr 0.237 0.202 0.682
Cr 0.735 0.698 0.682
Pt 0.516 0.602 0.243
Pt 0.173 0.862 0.138
Pt 0.678 0.365 0.136
Pt 0.306 0.843 0.483
Pt 0.810 0.352 0.482
Pt 0.501 0.342 0.888
F 0.096 0.964 0.069
F 0.533 0.918 0.282
F 0.690 0.119 0.364
F 0.808 0.432 0.279
F 0.562 0.802 0.023
F 0.994 0.183 0.162
F 0.497 0.289 0.203
F 0.211 0.762 0.209
F 0.354 0.543 0.113
F 0.569 0.618 0.363
F 0.448 0.301 0.021
F 0.867 0.450 0.070
F 0.231 0.955 0.414
F 0.701 0.607 0.615
F 0.054 0.895 0.665
F 0.267 0.347 0.615
F 0.205 0.246 0.330
F 0.127 0.166 0.507
F 0.633 0.290 0.549
F 0.371 0.728 0.553
F 0.483 0.523 0.459
F 0.915 0.379 0.695
F 0.081 0.747 0.332
F 0.986 0.433 0.414
F 0.226 0.080 0.750
F 0.655 0.558 0.938
F 0.075 0.702 0.986
F 0.422 0.044 0.938
F 0.556 0.018 0.668
F 0.374 0.139 0.835
F 0.565 0.625 0.836
F 0.951 0.921 0.825
F 0.998 0.426 0.804
F 0.962 0.205 0.984
F 0.416 0.507 0.700
F 0.755 0.769 0.750
Be has 4 F at 1.54–1.57 Å; Cr has 6 F at 1.88–1.92 Å; Pt has 4 F at 1.97–1.99 Å.
Volume 13.53 Å³/atom. Energy +3.9 meV/atom.
By those neighbours, the Be polyhedra share corners with one another and form isolated groups and chains; the Cr polyhedra share corners with one another and form sheets; the Pt polyhedra share corners with one another and form isolated groups and chains. All the bonds between cations and anions together form a three-dimensional network.

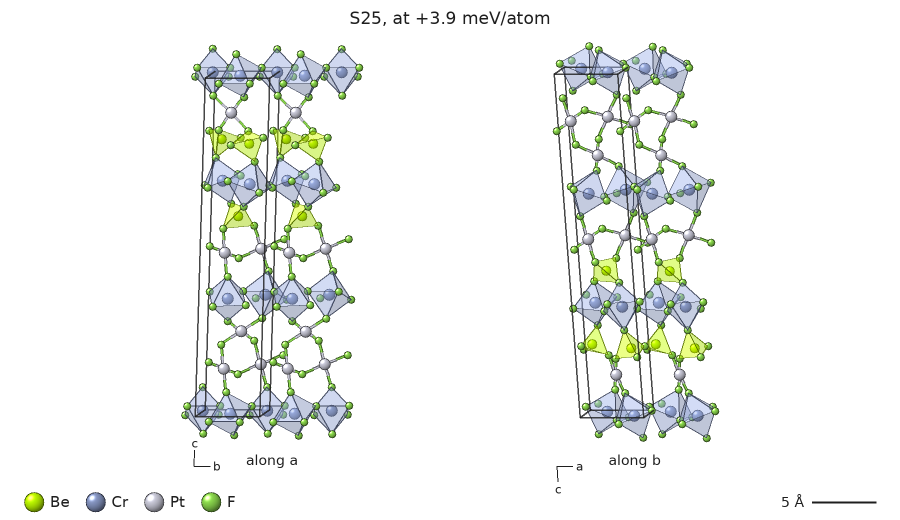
S25, at +3.9 meV/atom, seen along a (left) and along b (right), with its conventional cell outlined. Polyhedra are drawn round Be and Cr.

S26, with 34 atoms in the cell that was calculated:
Cc; a 7.137, b 7.118, c 17.985, α 90.0, β 98.1, γ 90.0
Be 4a 0.263 0.421 0.862
Cr 4a 0.335 0.341 0.511
Cr 4a 0.834 0.340 0.510
Pt 4a 0.941 0.389 0.712
Pt 4a 0.938 0.885 0.710
F 4a 0.957 0.784 0.609
F 4a 0.226 0.591 0.912
F 4a 0.882 0.410 0.981
F 4a 0.840 0.752 0.911
F 4a 0.074 0.900 0.483
F 4a 0.703 0.311 0.749
F 4a 0.413 0.478 0.812
F 4a 0.074 0.359 0.815
F 4a 0.177 0.466 0.674
F 4a 0.289 0.591 0.541
F 4a 0.809 0.427 0.609
F 4a 0.094 0.719 0.037
Be has 4 F at 1.55 Å; Cr has 6 F at 1.89–1.91 Å; Pt has 4 F at 1.98–1.99 Å.
Volume 13.30 Å³/atom. Energy +3.9 meV/atom.

S27, with 34 atoms in the cell that was calculated:
P1; a 5.057, b 5.058, c 17.790, α 92.7, β 92.0, γ 90.0
Be 0.254 0.183 0.356
Be 0.169 0.235 0.856
Cr 0.438 0.482 0.005
Cr 0.939 0.983 0.004
Cr 0.993 0.447 0.504
Cr 0.491 0.948 0.505
Pt 0.472 0.444 0.206
Pt 0.979 0.952 0.204
Pt 0.948 0.467 0.704
Pt 0.440 0.974 0.705
F 0.249 0.794 0.031
F 0.485 0.077 0.406
F 0.685 0.638 0.474
F 0.030 0.292 0.406
F 0.139 0.289 0.036
F 0.810 0.285 0.240
F 0.151 0.944 0.305
F 0.351 0.412 0.310
F 0.138 0.610 0.171
F 0.183 0.750 0.477
F 0.601 0.477 0.103
F 0.806 0.966 0.103
F 0.970 0.609 0.603
F 0.063 0.016 0.905
F 0.279 0.470 0.907
F 0.628 0.172 0.977
F 0.801 0.145 0.531
F 0.280 0.646 0.740
F 0.400 0.126 0.809
F 0.933 0.326 0.806
F 0.608 0.298 0.671
F 0.740 0.674 0.974
F 0.297 0.256 0.536
F 0.481 0.814 0.603
Be has 4 F at 1.55 Å; Cr has 6 F at 1.89–1.91 Å; Pt has 4 F at 1.98 Å.
Volume 13.36 Å³/atom. Energy +4.0 meV/atom.

S28, with 51 atoms in the cell that was calculated:
P1; a 3.816, b 4.866, c 37.044, α 93.2, β 90.6, γ 112.5
Be 0.170 0.073 0.138
Be 0.794 0.416 0.472
Be 0.376 0.576 0.521
Cr 0.786 0.815 0.271
Cr 0.153 0.546 0.081
Cr 0.895 0.100 0.579
Cr 0.777 0.892 0.414
Cr 0.052 0.465 0.938
Cr 0.892 0.178 0.722
Pt 0.761 0.260 0.200
Pt 0.603 0.004 0.009
Pt 0.782 0.353 0.342
Pt 0.899 0.722 0.793
Pt 0.504 0.921 0.867
Pt 0.895 0.640 0.650
F 0.644 0.577 0.227
F 0.258 0.803 0.124
F 0.532 0.333 0.155
F 0.893 0.965 0.170
F 0.967 0.168 0.245
F 0.286 0.816 0.271
F 0.007 0.200 0.108
F 0.653 0.546 0.080
F 0.613 0.463 0.297
F 0.917 0.046 0.315
F 0.321 0.895 0.054
F 0.043 0.309 0.037
F 0.727 0.850 0.535
F 0.869 0.140 0.458
F 0.163 0.654 0.490
F 0.509 0.338 0.503
F 0.098 0.446 0.552
F 0.396 0.100 0.580
F 0.642 0.546 0.441
F 0.277 0.892 0.413
F 0.721 0.750 0.605
F 0.031 0.334 0.623
F 0.951 0.242 0.388
F 0.649 0.659 0.370
F 0.943 0.232 0.893
F 0.025 0.409 0.767
F 0.075 0.612 0.839
F 0.779 0.031 0.821
F 0.225 0.818 0.912
F 0.553 0.465 0.938
F 0.717 0.825 0.748
F 0.392 0.177 0.722
F 0.881 0.113 0.964
F 0.162 0.698 0.983
F 0.066 0.530 0.696
F 0.761 0.947 0.677
Be has 4 F at 1.55–1.56 Å; Cr has 6 F at 1.90–1.91 Å; Pt has 4 F at 1.98 Å.
Volume 12.44 Å³/atom. Energy +4.3 meV/atom.

S29, with 34 atoms in the cell that was calculated:
P1; a 5.047, b 5.165, c 17.962, α 92.1, β 94.8, γ 90.5
Be 0.726 0.563 0.197
Be 0.446 0.062 0.197
Cr 0.776 0.554 0.008
Cr 0.274 0.054 0.009
Cr 0.828 0.488 0.488
Cr 0.325 0.989 0.487
Pt 0.073 0.265 0.315
Pt 0.114 0.707 0.847
Pt 0.924 0.419 0.687
Pt 0.433 0.913 0.689
F 0.723 0.533 0.111
F 0.158 0.994 0.388
F 0.136 0.291 0.513
F 0.930 0.509 0.389
F 0.969 0.866 0.032
F 0.555 0.336 0.222
F 0.628 0.834 0.219
F 0.005 0.525 0.237
F 0.186 0.029 0.234
F 0.619 0.187 0.459
F 0.457 0.742 0.992
F 0.402 0.054 0.111
F 0.730 0.470 0.588
F 0.134 0.039 0.907
F 0.095 0.368 0.025
F 0.822 0.577 0.904
F 0.032 0.793 0.516
F 0.612 0.245 0.724
F 0.418 0.835 0.796
F 0.106 0.377 0.787
F 0.247 0.585 0.653
F 0.578 0.243 0.984
F 0.516 0.685 0.462
F 0.495 0.989 0.585
Be has 4 F at 1.54–1.55 Å; Cr has 6 F at 1.89–1.91 Å; Pt has 4 F at 1.97–1.99 Å.
Volume 13.71 Å³/atom. Energy +4.4 meV/atom.

S30, with 34 atoms in the cell that was calculated:
P1; a 4.997, b 5.205, c 17.999, α 85.0, β 87.0, γ 89.6
Be 0.663 0.529 0.802
Be 0.388 0.033 0.800
Cr 0.731 0.448 0.990
Cr 0.229 0.948 0.988
Cr 0.909 0.521 0.513
Cr 0.408 0.022 0.512
Pt 0.084 0.764 0.685
Pt 0.088 0.205 0.151
Pt 0.952 0.511 0.313
Pt 0.457 0.016 0.312
F 0.646 0.508 0.888
F 0.116 0.824 0.484
F 0.604 0.718 0.542
F 0.033 0.511 0.611
F 0.925 0.152 0.963
F 0.560 0.803 0.776
F 0.506 0.302 0.776
F 0.950 0.514 0.768
F 0.120 0.009 0.763
F 0.244 0.025 0.609
F 0.417 0.246 0.009
F 0.356 0.001 0.886
F 0.796 0.849 0.279
F 0.367 0.010 0.207
F 0.046 0.647 0.967
F 0.083 0.911 0.088
F 0.577 0.021 0.415
F 0.118 0.503 0.211
F 0.113 0.173 0.345
F 0.809 0.391 0.092
F 0.781 0.528 0.415
F 0.533 0.745 0.014
F 0.215 0.327 0.483
F 0.703 0.218 0.540
Be has 4 F at 1.54–1.55 Å; Cr has 6 F at 1.89–1.91 Å; Pt has 4 F at 1.97–1.99 Å.
Volume 13.70 Å³/atom. Energy +5.0 meV/atom.

S31, with 51 atoms in the cell that was calculated:
P1; a 3.812, b 12.950, c 13.480, α 105.4, β 97.9, γ 90.4
Be 0.963 0.499 0.000
Be 0.134 0.501 0.336
Be 0.790 0.500 0.667
Cr 0.938 0.329 0.458
Cr 0.850 0.673 0.214
Cr 0.622 0.324 0.788
Cr 0.489 0.675 0.547
Cr 0.253 0.327 0.122
Cr 0.132 0.672 0.878
Pt 0.203 0.890 0.444
Pt 0.073 0.116 0.231
Pt 0.850 0.890 0.778
Pt 0.756 0.110 0.559
Pt 0.025 0.884 0.108
Pt 0.408 0.110 0.894
F 0.865 0.198 0.353
F 0.884 0.806 0.319
F 0.960 0.024 0.437
F 0.851 0.977 0.232
F 0.992 0.245 0.556
F 0.437 0.327 0.458
F 0.783 0.751 0.112
F 0.348 0.674 0.214
F 0.914 0.411 0.360
F 0.976 0.454 0.570
F 0.902 0.593 0.314
F 0.200 0.408 0.023
F 0.546 0.193 0.681
F 0.528 0.806 0.654
F 0.606 0.024 0.772
F 0.521 0.976 0.567
F 0.661 0.242 0.888
F 0.121 0.322 0.788
F 0.448 0.757 0.449
F 0.988 0.677 0.547
F 0.583 0.407 0.690
F 0.174 0.590 0.976
F 0.555 0.591 0.645
F 0.412 0.549 0.434
F 0.200 0.194 0.017
F 0.218 0.803 0.984
F 0.256 0.023 0.108
F 0.164 0.977 0.903
F 0.312 0.250 0.225
F 0.753 0.325 0.122
F 0.096 0.756 0.781
F 0.634 0.673 0.878
F 0.689 0.449 0.902
F 0.302 0.453 0.236
F 0.795 0.546 0.101
F 0.066 0.547 0.765
Be has 4 F at 1.55–1.56 Å; Cr has 6 F at 1.89–1.91 Å; Pt has 4 F at 1.97–1.99 Å.
Volume 12.45 Å³/atom. Energy +5.4 meV/atom.

The lowest state's formation energy from the elements is -2.305 eV per atom. It lies at +55.7 meV/atom against the lowest mixture of the competing phases that were tried. At 0 K in this potential, BeCr2Pt2F12 is unstable against decomposition into CrF3, PtF4, BeF2 and Pt. In this potential, at 100, 200, 300, 450, 600, 750 and 900 K BeCr2Pt2F12 is unstable, and would split into BeF2, CrF3, Pt and PtF4.
